# The statistical mechanics of K5Mn5Se3Br9

The nominal charges in K5Mn5Se3Br9 are K +1, Mn +2, Se -2 and Br -1. This works out the orderings within each of its polymorphs, which polymorph is lowest at each temperature, and whether it would split into other compounds. These energies come from a learned interatomic potential, not from DFT, and are for static structures at zero pressure. Heights are in meV per atom above the lowest state that the search found. A structure is given by its space group, its conventional cell in Å and degrees, and one atom of each site, with its Wyckoff position and fractional coordinates. Wave vectors and meshes refer to the primitive cell that was calculated, which isn't always the one printed. An atom's neighbours are those within 1.2 times the distance of its nearest, with each distance scaled by the two atoms' covalent radii, and any within the sum of those radii.

## Exchanges

The energy in eV to exchange two atoms and relax, from the cheapest to the dearest exchange tried:
In S1, in a cell of 44 atoms: K with Mn, 0.72 to 3.05; Se with Br, 0.23 to 1.85.
In S2, in a cell of 44 atoms: K with Mn, 0.81 to 2.82; Se with Br, 0.39 to 1.66.
In S3, in a cell of 44 atoms: K with Mn, 0.89 to 2.25; Se with Br, 0.37 to 1.28.

## Framework F1

Framework F1 was taken from state S1. In its cell of 44 atoms, Se and Br share sites, which gives 134596 arrangements. With the shared sites taken as alike it has space group Cm, and 2 symmetry operations map the cell on itself. 1589 distinct ones were relaxed. A lattice cluster expansion proposed most of them, by importance sampling, but every energy is the potential's own. In 296 the atoms left the framework as they relaxed.

At 300 K, kT = 0.02585 eV. For F1, the 10 largest terms g exp(−ΔE/kT), with ΔE in eV for the cell of 44 atoms above its lowest ordering, and g the number of arrangements that an ordering stands for:
1 × exp(−0.0000/0.02585) = 1
2 × exp(−0.2174/0.02585) = 0.0004462
2 × exp(−0.2273/0.02585) = 0.0003037
2 × exp(−0.2484/0.02585) = 0.0001344
2 × exp(−0.2554/0.02585) = 0.0001025
2 × exp(−0.2647/0.02585) = 7.136e-05
2 × exp(−0.2882/0.02585) = 2.876e-05
2 × exp(−0.3066/0.02585) = 1.412e-05
2 × exp(−0.3128/0.02585) = 1.111e-05
1.113 × exp(−0.3235/0.02585) = 4.087e-06
The other 1579 orderings add 1.602e-05.
Z = 1.001, so F = −kT ln Z = 0.0000 eV for the cell, or 0.00 meV/atom. The mean ΔE is 0.0003 eV, so S = ln Z + ⟨ΔE⟩/kT = 0.001 + 0.010 = 0.011 k for the cell, against ln 134596 = 11.810 k for a random arrangement.

The lowest ordering of F1:
Cm; a 21.729, b 4.154, c 15.066, α 90.0, β 106.8, γ 90.0
K 2a 0.167 0.000 0.348
K 2a 0.236 0.000 0.074
K 2a 0.392 0.000 0.579
K 2a 0.121 0.500 0.793
K 2a 0.458 0.000 0.289
Mn 2a 0.320 0.000 0.814
Mn 2a 0.050 0.000 0.525
Mn 2a 0.205 0.500 0.596
Mn 2a 0.049 0.500 0.052
Mn 2a 0.395 0.500 0.038
Se 2a 0.094 0.500 0.469
Se 2a 0.208 0.000 0.694
Se 2a 0.425 0.000 0.965
Br 2a 0.163 0.500 0.174
Br 2a 0.019 0.000 0.676
Br 2a 0.348 0.500 0.174
Br 2a 0.367 0.500 0.743
Br 2a 0.021 0.000 0.168
Br 2a 0.271 0.500 0.919
Br 2a 0.272 0.500 0.480
Br 2a 0.082 0.000 0.955
Br 2a 0.430 0.500 0.431
K has 7 or 8 Se/Br at 3.16–3.52 Å; Mn has 4 to 6 Se/Br at 2.52–2.99 Å.
Volume 29.59 Å³/atom. Energy 0.0 meV/atom.

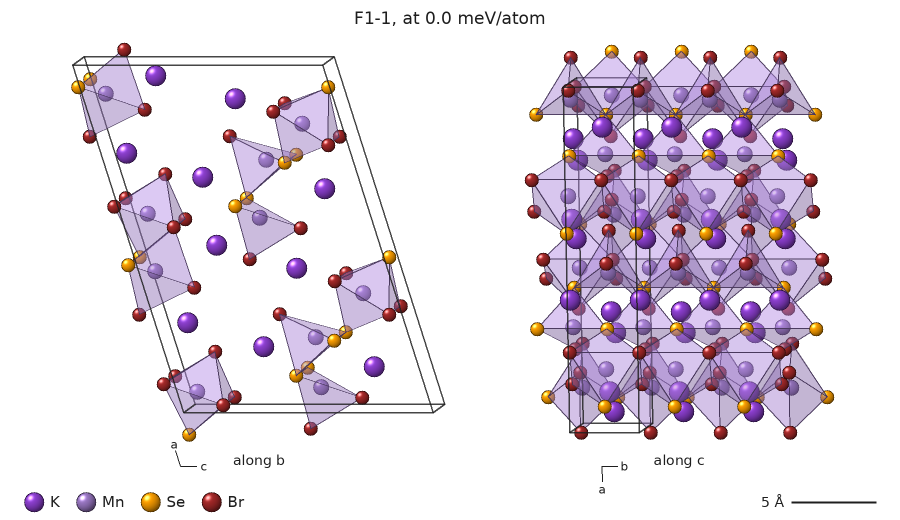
F1-1, at 0.0 meV/atom, seen along b (left) and along c (right), with its conventional cell outlined. Polyhedra are drawn round Mn, and the bonds of K are left out.

The special quasirandom structure of F1, relaxed:
P1; a 8.286, b 11.234, c 15.531, α 103.1, β 90.1, γ 100.8
K 0.105 0.401 0.333
K 0.129 0.497 0.070
K 0.207 0.780 0.570
K 0.274 0.129 0.855
K 0.237 0.892 0.275
K 0.579 0.328 0.325
K 0.612 0.500 0.065
K 0.702 0.788 0.578
K 0.841 0.220 0.793
K 0.716 0.905 0.271
Mn 0.162 0.582 0.823
Mn 0.025 0.079 0.507
Mn 0.381 0.445 0.605
Mn 0.241 0.162 0.138
Mn 0.453 0.835 0.055
Mn 0.582 0.537 0.824
Mn 0.538 0.128 0.565
Mn 0.856 0.472 0.611
Mn 0.747 0.163 0.082
Mn 0.952 0.867 0.006
Se 0.350 0.380 0.185
Se 0.427 0.707 0.159
Se 0.322 0.449 0.884
Se 0.008 0.094 0.014
Se 0.498 0.056 0.150
Se 0.604 0.364 0.672
Br 0.308 0.202 0.481
Br 0.028 0.031 0.659
Br 0.427 0.664 0.719
Br 0.046 0.107 0.268
Br 0.090 0.379 0.662
Br 0.400 0.547 0.476
Br 0.479 0.911 0.452
Br 0.219 0.813 0.925
Br 0.801 0.192 0.475
Br 0.841 0.382 0.182
Br 0.518 0.018 0.692
Br 0.939 0.751 0.126
Br 0.958 0.686 0.717
Br 0.869 0.510 0.890
Br 0.871 0.542 0.470
Br 0.617 0.216 0.951
Br 0.964 0.858 0.422
Br 0.665 0.784 0.925
K has 5 to 8 Se/Br at 3.07–3.72 Å; Mn has 4 to 6 Se/Br at 2.37–2.95 Å.
Volume 31.39 Å³/atom. Energy +98.7 meV/atom.

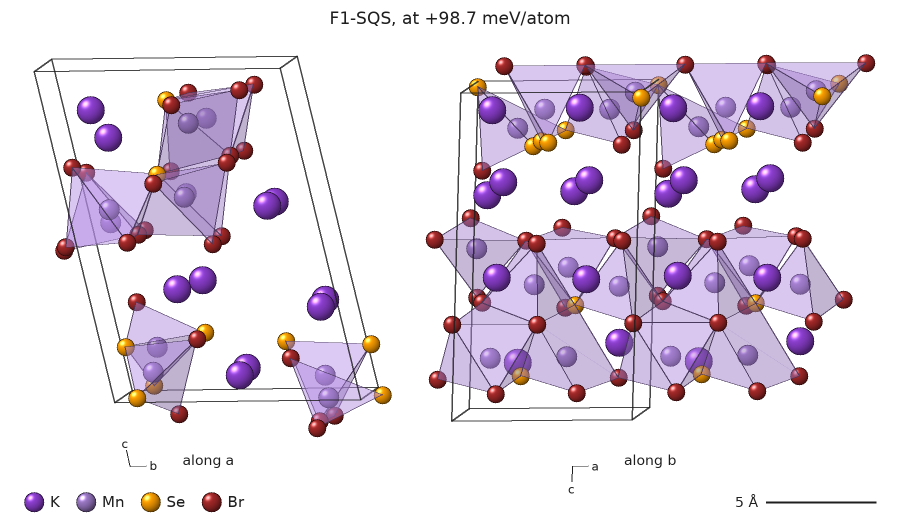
F1-SQS, at +98.7 meV/atom, seen along a (left) and along b (right), with its conventional cell outlined. Polyhedra are drawn round Mn, and the bonds of K are left out.

## Framework F2

Framework F2 was taken from state S2. In its cell of 44 atoms, Se and Br share sites, which gives 134596 arrangements. With the shared sites taken as alike it has space group Cm, and 2 symmetry operations map the cell on itself. 685 distinct ones were relaxed. A lattice cluster expansion proposed most of them, by importance sampling, but every energy is the potential's own. In 188 the atoms left the framework as they relaxed.

At 300 K, kT = 0.02585 eV. For F2, the 10 largest terms g exp(−ΔE/kT), with ΔE in eV for the cell of 44 atoms above its lowest ordering, and g the number of arrangements that an ordering stands for:
1 × exp(−0.0000/0.02585) = 1
2 × exp(−0.3905/0.02585) = 5.516e-07
2 × exp(−0.3922/0.02585) = 5.162e-07
2 × exp(−0.3928/0.02585) = 5.032e-07
2 × exp(−0.4425/0.02585) = 7.378e-08
2 × exp(−0.4428/0.02585) = 7.291e-08
2 × exp(−0.4647/0.02585) = 3.118e-08
2 × exp(−0.4655/0.02585) = 3.03e-08
2 × exp(−0.4977/0.02585) = 8.701e-09
2 × exp(−0.5003/0.02585) = 7.87e-09
The other 675 orderings add 1.019e-08.
Z = 1, so F = −kT ln Z = 0.0000 eV for the cell, or 0.00 meV/atom. The mean ΔE is 0.0000 eV, so S = ln Z + ⟨ΔE⟩/kT = 0.000 + 0.000 = 0.000 k for the cell, against ln 134596 = 11.810 k for a random arrangement.

At 900 K, kT = 0.07756 eV. For F2, the 10 largest terms g exp(−ΔE/kT), with ΔE in eV for the cell of 44 atoms above its lowest ordering, and g the number of arrangements that an ordering stands for:
1 × exp(−0.0000/0.07756) = 1
2 × exp(−0.3905/0.07756) = 0.01302
2 × exp(−0.3922/0.07756) = 0.01273
2 × exp(−0.3928/0.07756) = 0.01263
2 × exp(−0.4425/0.07756) = 0.006658
2 × exp(−0.4428/0.07756) = 0.006632
2 × exp(−0.4647/0.07756) = 0.004997
2 × exp(−0.4655/0.07756) = 0.004949
2 × exp(−0.4977/0.07756) = 0.003265
2 × exp(−0.5003/0.07756) = 0.003157
The other 675 orderings add 0.01211.
Z = 1.08, so F = −kT ln Z = -0.0060 eV for the cell, or -0.14 meV/atom. The mean ΔE is 0.0332 eV, so S = ln Z + ⟨ΔE⟩/kT = 0.077 + 0.429 = 0.506 k for the cell, against ln 134596 = 11.810 k for a random arrangement.

For F2 against temperature: the mean energy and the free energy of the arrangements (meV/atom above the lowest state, without vibrations), their entropy and heat capacity (k per atom), the lowest ordering's share, and the Warren–Cowley parameters of nearest shared sites (Se-Br), which are negative where unlike neighbours are commoner than by chance. Where the atoms' sizes differ much, that shell can miss the longer bonds, and since the parameters are normalised by the overall composition they can then pass their usual bounds. An ordering's symmetry copies count as arrangements here. A random arrangement's entropy is 0.268 k per atom.
100 K: E +0.6, F +0.6, S 0.000, C 0.000, lowest 100%, α 0.16
200 K: E +0.6, F +0.6, S 0.000, C 0.000, lowest 100%, α 0.16
300 K: E +0.6, F +0.6, S 0.000, C 0.000, lowest 100%, α 0.16
450 K: E +0.6, F +0.6, S 0.000, C 0.001, lowest 100%, α 0.16
600 K: E +0.6, F +0.6, S 0.001, C 0.007, lowest 100%, α 0.16
750 K: E +0.8, F +0.5, S 0.004, C 0.026, lowest 97%, α 0.16
900 K: E +1.3, F +0.4, S 0.011, C 0.054, lowest 93%, α 0.15
1050 K: E +2.2, F +0.2, S 0.022, C 0.083, lowest 84%, α 0.15
1200 K: E +3.4, F -0.1, S 0.035, C 0.104, lowest 74%, α 0.14
1500 K: E +6.4, F -1.4, S 0.060, C 0.118, lowest 52%, α 0.11; 3.8% rests on samples worth 12 independent ones
1800 K: E +9.4, F -3.2, S 0.081, C 0.113, lowest 34%, α 0.09; 8.9% rests on samples worth 18 independent ones

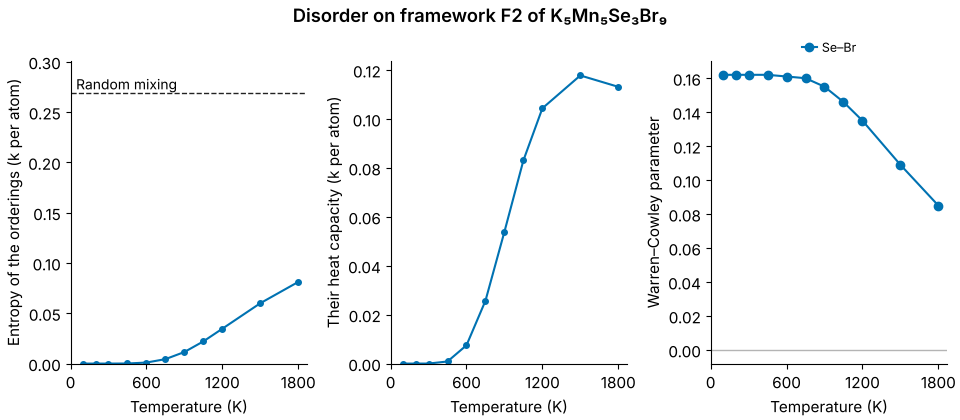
The orderings of framework F2 in equilibrium, without vibrations. Their entropy is 0.000 k per atom at 300 K and 0.011 at 900 K, against 0.268 for random mixing. A negative Warren–Cowley parameter means that unlike neighbours are commoner than by chance.

The lowest ordering of F2:
P1; a 4.113, b 11.209, c 14.826, α 77.9, β 89.6, γ 79.6
K 0.565 0.679 0.352
K 0.405 0.009 0.076
K 0.417 0.965 0.584
K 0.256 0.296 0.774
K 0.256 0.306 0.288
Mn 0.534 0.650 0.826
Mn 0.745 0.313 0.520
Mn 0.108 0.583 0.599
Mn 0.089 0.643 0.072
Mn 0.746 0.351 0.009
Se 0.180 0.447 0.475
Se 0.635 0.525 0.699
Se 0.182 0.489 0.955
Br 0.006 0.802 0.183
Br 0.827 0.152 0.670
Br 0.819 0.191 0.161
Br 0.978 0.796 0.758
Br 0.651 0.520 0.179
Br 0.824 0.168 0.925
Br 0.005 0.794 0.487
Br 0.523 0.769 0.970
Br 0.831 0.144 0.426
K has 6 to 8 Se/Br at 3.12–3.54 Å; Mn has 4 to 6 Se/Br at 2.53–2.91 Å.
Volume 29.86 Å³/atom. Energy +0.6 meV/atom.

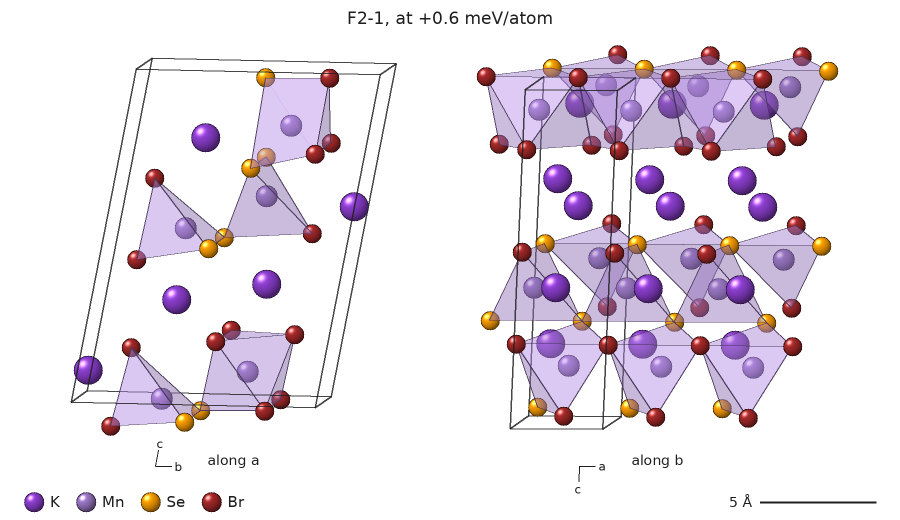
F2-1, at +0.6 meV/atom, seen along a (left) and along b (right), with its conventional cell outlined. Polyhedra are drawn round Mn, and the bonds of K are left out.

The special quasirandom structure of F2, relaxed:
P1; a 8.254, b 11.245, c 15.847, α 95.7, β 104.7, γ 101.6
K 0.555 0.307 0.350
K 0.838 0.022 0.068
K 0.602 0.994 0.573
K 0.113 0.703 0.780
K 0.861 0.718 0.263
K 0.055 0.312 0.353
K 0.362 0.029 0.084
K 0.080 0.001 0.573
K 0.638 0.713 0.781
K 0.370 0.720 0.264
Mn 0.768 0.267 0.808
Mn 0.729 0.693 0.502
Mn 0.955 0.328 0.661
Mn 0.654 0.370 0.079
Mn 0.495 0.727 0.019
Mn 0.128 0.100 0.879
Mn 0.221 0.684 0.498
Mn 0.466 0.334 0.653
Mn 0.200 0.370 0.091
Mn 0.005 0.737 0.009
Se 0.836 0.800 0.647
Se 0.600 0.855 0.158
Se 0.772 0.449 0.725
Se 0.998 0.899 0.914
Se 0.940 0.146 0.741
Se 0.340 0.279 0.982
Br 0.911 0.552 0.437
Br 0.710 0.222 0.192
Br 0.441 0.158 0.746
Br 0.521 0.496 0.189
Br 0.853 0.221 0.501
Br 0.841 0.274 0.977
Br 0.723 0.860 0.407
Br 0.182 0.583 0.973
Br 0.406 0.552 0.441
Br 0.194 0.208 0.198
Br 0.332 0.804 0.647
Br 0.098 0.853 0.161
Br 0.022 0.496 0.173
Br 0.256 0.467 0.675
Br 0.478 0.870 0.903
Br 0.356 0.213 0.500
Br 0.225 0.858 0.412
Br 0.698 0.585 0.979
K has 7 or 8 Se/Br at 3.11–3.81 Å; Mn has 3 to 6 Se/Br at 2.34–3.02 Å.
Volume 31.28 Å³/atom. Energy +102.0 meV/atom.

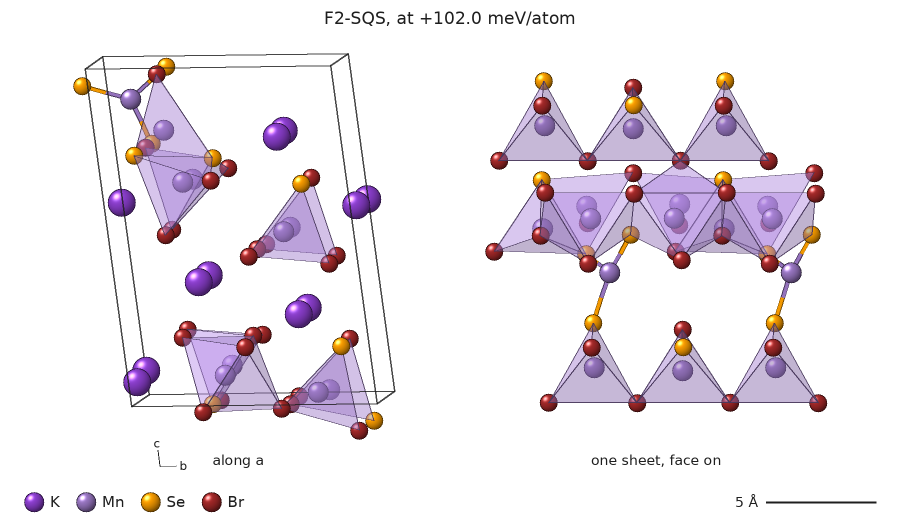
F2-SQS, at +102.0 meV/atom, seen along a (left) and as one sheet, face on (right), with its conventional cell outlined. Polyhedra are drawn round Mn where four to nine neighbours enclose it, and the bonds of K are left out.

## Framework F3

Framework F3 was taken from state S3. In its cell of 44 atoms, Se and Br share sites, which gives 134596 arrangements. With the shared sites taken as alike it has space group P-1, and 2 symmetry operations map the cell on itself. 780 distinct ones were relaxed. A lattice cluster expansion proposed most of them, by importance sampling, but every energy is the potential's own. In 49 the atoms left the framework as they relaxed.

At 300 K, kT = 0.02585 eV. For F3, the 10 largest terms g exp(−ΔE/kT), with ΔE in eV for the cell of 44 atoms above its lowest ordering, and g the number of arrangements that an ordering stands for:
2 × exp(−0.0000/0.02585) = 2
2 × exp(−0.0265/0.02585) = 0.7179
2 × exp(−0.0355/0.02585) = 0.5073
2 × exp(−0.0491/0.02585) = 0.2988
2 × exp(−0.0550/0.02585) = 0.2387
2 × exp(−0.0703/0.02585) = 0.1318
2 × exp(−0.1303/0.02585) = 0.01295
2 × exp(−0.1466/0.02585) = 0.006888
2 × exp(−0.1566/0.02585) = 0.004689
1 × exp(−0.1513/0.02585) = 0.002876
The other 770 orderings add 0.002068.
Z = 3.924, so F = −kT ln Z = -0.0353 eV for the cell, or -0.80 meV/atom. The mean ΔE is 0.0200 eV, so S = ln Z + ⟨ΔE⟩/kT = 1.367 + 0.772 = 2.139 k for the cell, against ln 134596 = 11.810 k for a random arrangement.

The lowest ordering of F3:
P1; a 8.249, b 12.551, c 13.729, α 70.9, β 72.5, γ 80.5
K 0.344 0.018 0.298
K 0.876 0.600 0.441
K 0.805 0.362 0.704
K 0.036 0.981 0.933
K 0.996 0.345 0.325
K 0.850 0.003 0.290
K 0.460 0.764 0.188
K 0.308 0.375 0.687
K 0.536 0.998 0.917
K 0.491 0.359 0.332
Mn 0.699 0.641 0.773
Mn 0.176 0.083 0.598
Mn 0.009 0.797 0.582
Mn 0.163 0.279 0.025
Mn 0.329 0.571 0.043
Mn 0.204 0.638 0.766
Mn 0.676 0.083 0.598
Mn 0.503 0.796 0.582
Mn 0.664 0.280 0.025
Mn 0.836 0.573 0.042
Se 0.006 0.585 0.678
Se 0.700 0.859 0.660
Se 0.637 0.505 0.968
Se 0.517 0.584 0.678
Se 0.199 0.858 0.666
Se 0.138 0.506 0.963
Br 0.996 0.083 0.455
Br 0.192 0.051 0.096
Br 0.860 0.093 0.731
Br 0.227 0.558 0.242
Br 0.344 0.280 0.168
Br 0.744 0.558 0.242
Br 0.112 0.804 0.383
Br 0.985 0.265 0.894
Br 0.147 0.313 0.525
Br 0.498 0.089 0.454
Br 0.679 0.052 0.095
Br 0.355 0.098 0.728
Br 0.801 0.786 0.971
Br 0.841 0.274 0.169
Br 0.328 0.784 0.970
Br 0.596 0.804 0.383
Br 0.480 0.271 0.892
Br 0.663 0.312 0.527
K has 6 or 7 Se/Br at 3.17–3.66 Å; Mn has 4 or 6 Se/Br at 2.52–2.80 Å.
Volume 29.04 Å³/atom. Energy +1.0 meV/atom.

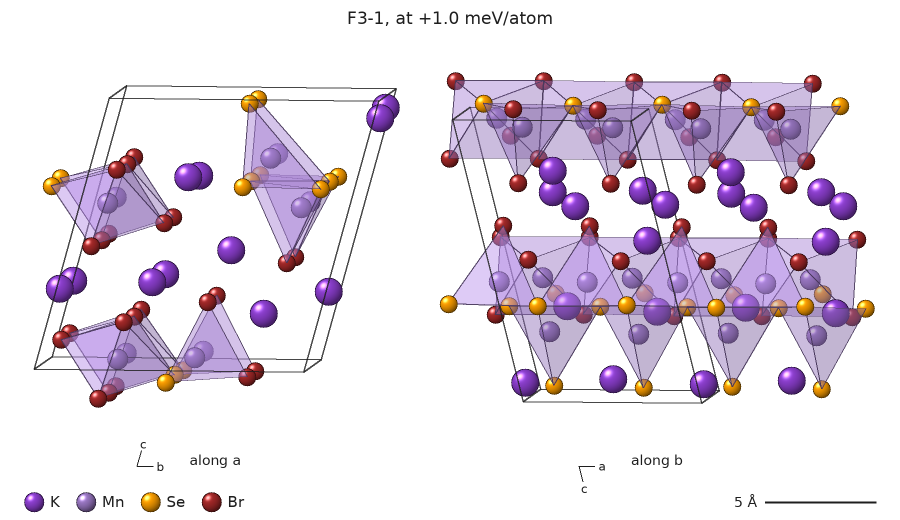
F3-1, at +1.0 meV/atom, seen along a (left) and along b (right), with its conventional cell outlined. Polyhedra are drawn round Mn, and the bonds of K are left out.

The special quasirandom structure of F3, relaxed:
P1; a 8.035, b 12.716, c 13.764, α 99.8, β 106.8, γ 99.3
K 0.355 0.007 0.696
K 0.653 0.584 0.562
K 0.479 0.368 0.281
K 0.049 0.964 0.105
K 0.669 0.351 0.674
K 0.856 0.991 0.707
K 0.347 0.755 0.798
K 0.010 0.388 0.299
K 0.559 0.975 0.104
K 0.197 0.370 0.662
Mn 0.526 0.674 0.195
Mn 0.248 0.154 0.432
Mn 0.378 0.786 0.407
Mn 0.789 0.227 0.957
Mn 0.631 0.574 0.949
Mn 0.001 0.695 0.225
Mn 0.762 0.142 0.428
Mn 0.971 0.902 0.458
Mn 0.289 0.223 0.957
Mn 0.111 0.551 0.950
Se 0.546 0.567 0.769
Se 0.279 0.606 0.272
Se 0.342 0.353 0.471
Se 0.047 0.100 0.550
Se 0.148 0.887 0.339
Se 0.735 0.742 0.096
Br 0.564 0.098 0.552
Br 0.704 0.011 0.905
Br 0.439 0.110 0.283
Br 0.478 0.251 0.828
Br 0.638 0.870 0.343
Br 0.023 0.552 0.764
Br 0.496 0.799 0.599
Br 0.110 0.235 0.093
Br 0.381 0.468 0.022
Br 0.216 0.009 0.907
Br 0.917 0.118 0.276
Br 0.239 0.751 0.043
Br 0.784 0.588 0.310
Br 0.982 0.251 0.826
Br 0.005 0.794 0.601
Br 0.613 0.244 0.095
Br 0.827 0.354 0.476
Br 0.879 0.462 0.021
K has 6 to 8 Se/Br at 3.12–3.73 Å (uncounted ones from 3.76); Mn has 4 to 6 Se/Br at 2.35–3.06 Å.
Volume 29.39 Å³/atom. Energy +71.7 meV/atom.

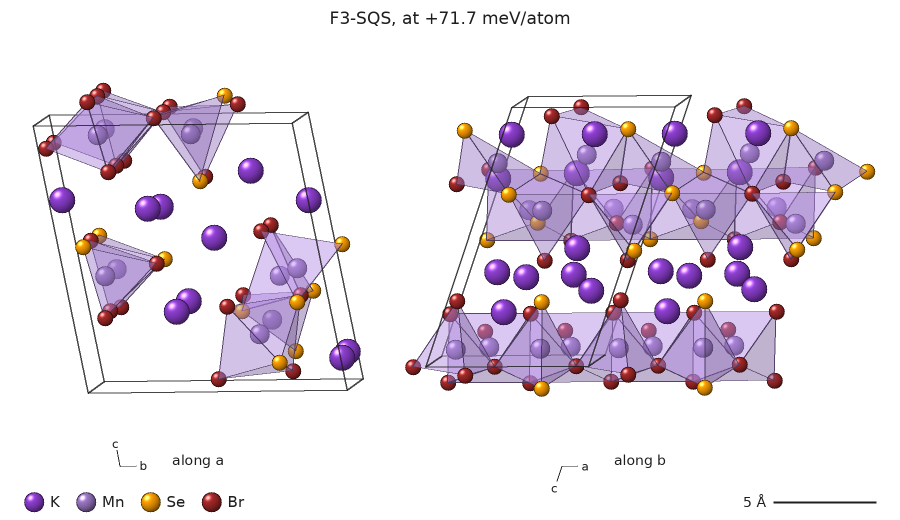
F3-SQS, at +71.7 meV/atom, seen along a (left) and along b (right), with its conventional cell outlined. Polyhedra are drawn round Mn, and the bonds of K are left out.

## Competing phases

114 phases of these elements were relaxed in the same potential. They are known or predicted structures, some with an element swapped. The lowest mixture of them with the composition K5Mn5Se3Br9, by shares of the atoms, with formation energies in eV per atom:
0.4545 of KMnBr3 (Pnma), -1.6078
0.2727 of MnSe (Fm-3m), -0.9490
0.2727 of KBr (Fm-3m), -1.9977
The mixture's formation energy is -1.5345 and that of the lowest state of K5Mn5Se3Br9 is -1.4844 eV per atom, so the crystal lies 50.1 meV/atom above the mixture at 0 K, without zero-point energy. At 0 K in this potential, K5Mn5Se3Br9 is unstable against decomposition into KMnBr3, MnSe and KBr. A competing phase that the list lacks would raise that height.

Other phases, with the space group that each started in, its formation energy in eV per atom and its height in meV per atom above that mixture's plane, which isn't unique, as the mixture has fewer phases than elements:
Se (P3121) 0.000, 0
K4MnBr6 (R-3c) -1.819, +2
MnSe (P63mc) -0.941, +8
MnSe (P63/mmc) -0.938, +11
MnSe (F-43m) -0.937, +12
K6MnBr8 (Fm-3m) -1.853, +15
Se (P21/c) 0.020, +20
MnSe2 (P-3m1) -0.605, +27
KBr (P63/mmc) -1.970, +27
MnBr2 (R-3m) -1.317, +31
MnBr2 (Fd-3m) -1.317, +31
MnBr2 (P-3m1) -1.317, +31
K2Mn3Br8 (C2/m) -1.516, +31
K2MnBr4 (P21/m) -1.686, +33
K3MnBr5 (I4/mcm) -1.742, +39
K2MnBr4 (I4/mmm) -1.679, +40
K2MnBr4 (Cmmm) -1.678, +41
K3Mn2Br7 (I4/mmm) -1.629, +44
KMnBr3 (P63/mmc) -1.563, +44
K2MnBr4 (Pnma) -1.672, +47
KBr (Pm-3m) -1.948, +49
Mn3Se4 (C2/m) -0.764, +50
Mn2Se3 (C2/m) -0.708, +51
Mn5Se8 (C2/m) -0.676, +54
Mn2Se3 (P-1) -0.702, +57
Mn3Se4 (Fd-3m) -0.754, +59
Mn2Se3 (R-3) -0.699, +60
Mn2Se3 (P-31c) -0.699, +60
MnSe2 (R-3m) -0.572, +60
KMn5Se8 (C2/m) -0.812, +74
KMn4Se8 (R-3m) -0.713, +96
KMn3Se6 (C2/m) -0.762, +100
MnSe2 (C2/m) -0.525, +108
K2Mn3Se4 (P2/c) -1.151, +131
K2Mn3Se4 (Ibam) -1.150, +132
KMn5Br12 (C2/m) -1.271, +133
K6Mn3Br14 (P3) -1.527, +136
KSe3 (P21/c) -0.583, +148
K2Se5 (P212121) -0.672, +163
K2Mn3Se6 (C2/m) -0.883, +166
K2Se5 (C2/m) -0.666, +169
K2Mn2Se3 (C2/c) -1.188, +189
KSe2 (I-42d) -0.774, +200
K2MnBr5 (I4mm) -1.433, +206
KMn2Br6 (P-31m) -1.254, +207
Se7Br2 (P-1) -0.031, +208
KSe3 (C2) -0.522, +209
K2Se3 (Cmc21) -0.940, +229
K2Se3 (Pnma) -0.938, +231
K2Mn2Se5 (C2/c) -0.825, +247
K3Mn2Se4 (C2/c) -1.140, +256
KMnSe2 (C2/c) -0.935, +270
K2MnBr6 (P21/c) -1.302, +273
K2MnBr6 (Fm-3m) -1.301, +275
K3Se5 (P1) -0.818, +278
K2SeBr4 (I4/mmm) -1.168, +280
K2MnSe2 (Ibam) -1.267, +282
KMnBr4 (C2/c) -1.232, +286
KMnSe2 (I-4m2) -0.914, +291
K2MnSe3 (C2/c) -0.989, +302
K6Br5 (C2/m) -1.773, +309
Se2Br (Pnma) -0.017, +341
KSe (P-62m) -1.113, +348
K3Br5 (P1) -1.418, +348
KSe (P63/mmc) -1.105, +356
MnBr3 (P-1) -0.898, +382
MnBr3 (R-3) -0.898, +382
MnBr3 (Fddd) -0.895, +384
K3MnSe3 (P21/c) -1.135, +389
K2SeBr6 (P21/c) -0.973, +392
K2SeBr6 (Fm-3m) -0.966, +399
KBr2 (C2/m) -1.282, +408
KSeBr3 (P21/m) -0.818, +410
MnBr3 (P63/mcm) -0.856, +423
KSe2Br4 (P1) -0.585, +446
K4Br3 (R-3m) -1.682, +448
KMn2Se2 (I4/mmm) -0.894, +449
SeBr (Aea2) -0.083, +453
SeBr (P21/c) -0.081, +456
K6MnSe4 (P63mc) -1.295, +472
KBr3 (Pnma) -1.006, +529
K5Se3 (I4/m) -1.229, +597
MnBr4 (Pbca) -0.619, +618
K3Br2 (R-3m) -1.554, +629
MnSeBr7 (Pc) -0.400, +646
K2Se (Fm-3m) -1.273, +675
KBr4 (P1) -0.758, +685
K2Se (Pnma) -1.260, +688
SeBr4 (C2/c) -0.111, +748
SeBr4 (P31c) -0.101, +758
MnBr5 (P-1) -0.447, +763
SeBr3 (Cm) -0.041, +764
KBr7 (Cmcm) -0.463, +841
Br2 (Cmce) 0.000, +1073
Br2 (Fddd) 0.056, +1128
Br2 (Immm) 0.234, +1307
Br2 (Pm-3m) 0.758, +1830
Mn (I-43m) 0.000, +1898
Mn (P4132) 0.033, +1930
Mn (Fm-3m) 0.045, +1943
K (Fm-3m) 0.000, +2923
K (R-3m) 0.001, +2924
K (P63/mmc) 0.001, +2924
K (Im-3m) 0.003, +2926

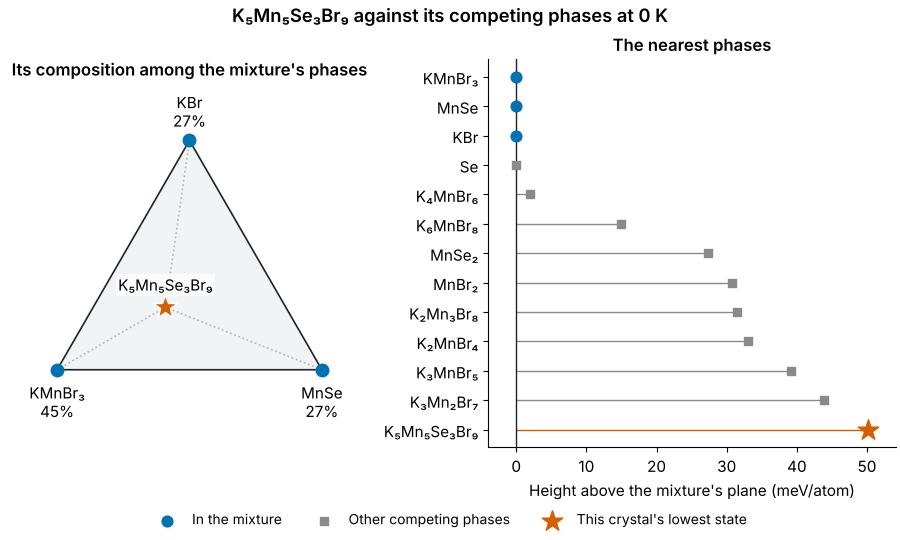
At 0 K the lowest state of K5Mn5Se3Br9 lies 50.1 meV/atom above the lowest mixture of the competing phases that were tried, which by shares of the atoms is 45% KMnBr3, 27% MnSe and 27% KBr. On the right, the lowest form of each nearby phase is set against a plane through the mixture's energies. With fewer phases than elements that plane isn't unique, so the other phases' heights depend on its choice.

## The polymorphs against temperature

A polymorph is one ordered structure, or one framework with all its orderings, and states of nearly the same structure count as one. Its free energy is its static energy, with the free energy of its own orderings if it has any, plus harmonic vibrations, which for a framework are interpolated between those of up to three orderings. The symmetry copies of a framework's lowest ordering don't count as entropy in it. Polymorphs don't mix: at each temperature the crystal takes the one of lowest free energy. The harmonic estimate flatters floppy frameworks, above all when hot, and knows nothing of melting. Orderings are worked out for only a few frameworks at most, so any other polymorph has no entropy of mixing, and its free energy is an upper bound.

The polymorphs in order of free energy at 300 K, with the space group (at a tolerance of its own, so it can differ from the other tables') and the volume in Å³/atom of the lowest state, and the energy in meV per atom above the products: static, and then the free energy at 100, 300, 600 and 900 K:
F1, Cm, 29.59: +50.1; +49.9, +48.7, +47.8, +50.9 (orderings of one framework)
F3, P1, 29.04: +51.1; +51.5, +50.2, +47.9, +50.4 (orderings of one framework)
F2, P1, 29.86: +50.7; +50.9, +50.3, +50.7, +55.8 (orderings of one framework)
S16, Cm, 29.01: +53.8; +53.1, +50.7, +48.3, +51.0
S21, P1, 30.01: +54.3; +53.7, +51.0, +48.3, +50.7
S12, Pm, 27.94: +53.1; +52.6, +51.1, +49.9, +53.8
S57, P1, 29.88: +57.5; +56.1, +51.9, +46.9, +47.0
S10, Cm, 29.87: +52.5; +52.7, +52.1, +52.3, +57.6
S9, Cm, 29.80: +52.5; +53.0, +52.9, +54.1, +60.3
S80, P1, 30.17: +58.4; +57.0, +52.9, +48.2, +48.5
S25, P1, 30.23: +54.6; +54.5, +53.0, +52.0, +56.2
S19, Cc, 28.62: +54.2; +54.1, +53.1, +52.6, +57.3
S50, P1, 29.80: +57.2; +56.3, +53.1, +49.6, +51.3
S8, Cm, 29.73: +52.4; +53.0, +53.2, +54.7, +61.3
S51, P1, 29.79: +57.2; +56.4, +53.5, +50.4, +52.4
S81, P1, 29.73: +58.4; +57.4, +54.0, +50.2, +51.4
S14, Cm, 29.57: +53.6; +54.1, +54.0, +55.2, +61.4
S135, P1, 30.86: +60.6; +58.9, +54.6, +49.3, +49.0
S94, P1, 30.20: +58.8; +58.0, +55.1, +52.0, +54.1
S804, P1, 30.33: +73.7; +73.0, +70.2, +67.2, +69.4 (vibrations borrowed from the most alike state)
S1384, P1, 32.49: +82.7; +79.8, +72.5, +62.9, +58.4 (soft modes, so its free energy is rough)
S1408, P1, 31.20: +83.0; +81.1, +76.1, +69.8, +68.6 (soft modes, so its free energy is rough)

Would K5Mn5Se3Br9 split into other compounds? At each temperature in K, its lowest polymorph, that polymorph's free energy in meV per atom above the products', so that it splits where this is positive, and the reaction:
0 (static): S1, +50.1; K5Mn5Se3Br9 → 2 KMnBr3 + 3 MnSe + 3 KBr
100: F1, +49.9; K5Mn5Se3Br9 → 2 KMnBr3 + 3 MnSe + 3 KBr
200: F1, +49.2; K5Mn5Se3Br9 → 2 KMnBr3 + 3 MnSe + 3 KBr
300: F1, +48.7; K5Mn5Se3Br9 → KMnBr3 + 3 MnSe + K4MnBr6
450: F1, +48.3; K5Mn5Se3Br9 → KMnBr3 + 3 MnSe + K4MnBr6
600: S57, +46.9; K5Mn5Se3Br9 → KMnBr3 + 3 MnSe + K4MnBr6
750: S57, +45.2; 2 K5Mn5Se3Br9 → KMnBr3 + 6 MnSe + 3 K3MnBr5
900: S57, +47.0; 2 K5Mn5Se3Br9 → KMnBr3 + 6 MnSe + 3 K3MnBr5

In this potential, at 100 and 200 K K5Mn5Se3Br9 is unstable, and would split into KBr, KMnBr3 and MnSe; at 300, 450 and 600 K it is unstable, and would split into K4MnBr6, KMnBr3 and MnSe; at 750 and 900 K it is unstable, and would split into K3MnBr5, KMnBr3 and MnSe. The products are the lowest mixture of the competing phases at each temperature, as ordered harmonic solids or ideal gases at 1 bar. There are no liquids, so a temperature at which a gas appears is rough. They form no solid solutions, which flatters a hot crystal. Nothing here says how fast it would split.

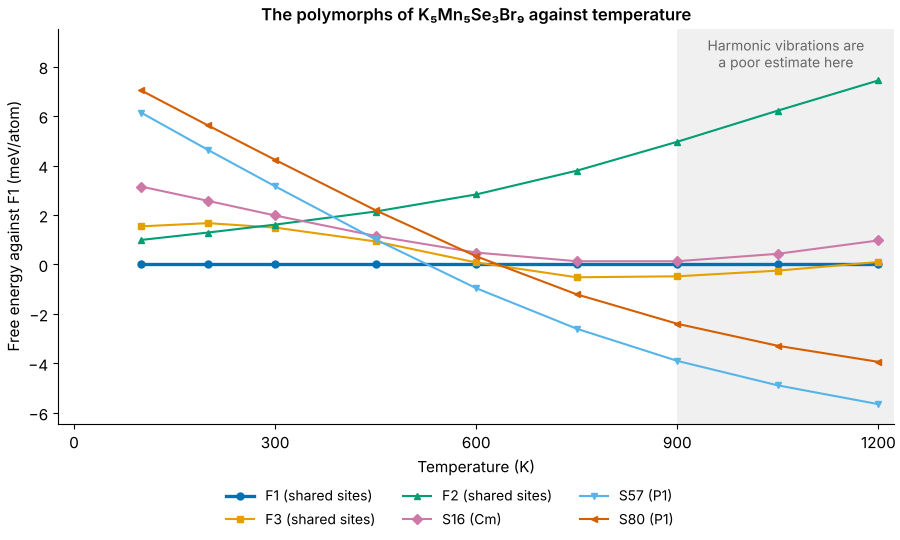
The free energies of the 6 polymorphs that come nearest to the lowest at some temperature up to 900 K, each with harmonic vibrations and any orderings of its own. The lowest is F1 from 100 to 450 K and S57 from 600 to 900 K. The next is F3 at 300 K, 1.5 meV/atom higher, and S80 at 900 K, 1.5 meV/atom higher.

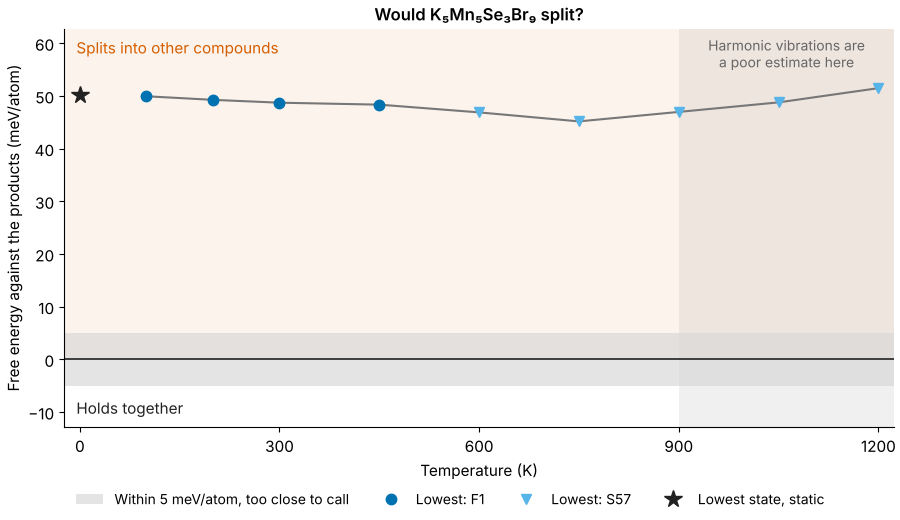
The free energy of the lowest polymorph against the lowest products at each temperature, in the learned potential with harmonic vibrations on both sides. It lies at +48.7 meV/atom at 300 K and +47.0 at 900 K. The products are K4MnBr6, KMnBr3 and MnSe at 300 K, and K3MnBr5, KMnBr3 and MnSe at 900 K. By 1200 K they are K3MnBr5, MnSe and Mn2Br4 gas. They form no solid solutions, and nothing is allowed to melt.
